# The orderings of Ba12Mg7Be2As6Cl24 on framework F3

The nominal charges in Ba12Mg7Be2As6Cl24 are Ba +2, Mg +2, Be +2, As -3 and Cl -1. This lists ways in which its elements can be arranged on one framework, each relaxed, atoms and cell together. These energies come from a learned interatomic potential, not from DFT, and are for static structures at zero pressure.

Framework F3 was taken from state S4. In its cell of 51 atoms, Be and Mg share sites, which gives 36 arrangements. With the shared sites taken as alike it has space group P1, and 1 symmetry operations map the cell on itself. Symmetry leaves 36 distinct ones, and all were relaxed.

The mean cell, in Å and degrees: a 7.104, b 11.813, c 17.455, α 83.4, β 84.9, γ 88.8
Its other atoms, in fractional coordinates:
Ba 0.662 0.184 0.925
Ba 0.602 0.939 0.185
Ba 0.685 0.837 0.777
Ba 0.082 0.060 0.376
Ba 0.627 0.573 0.043
Ba 0.122 0.258 0.111
Ba 0.596 0.325 0.300
Ba 0.221 0.124 0.727
Ba 0.145 0.870 0.984
Ba 0.169 0.497 0.843
Ba 0.073 0.621 0.255
Ba 0.750 0.375 0.654
As 0.988 0.880 0.533
As 0.019 0.567 0.467
As 0.571 0.382 0.485
As 0.550 0.051 0.461
As 0.506 0.709 0.524
As 0.053 0.213 0.555
Cl 0.832 0.848 0.324
Cl 0.800 0.615 0.705
Cl 0.865 0.753 0.117
Cl 0.894 0.382 0.978
Cl 0.909 0.692 0.906
Cl 0.361 0.753 0.120
Cl 0.845 0.133 0.238
Cl 0.297 0.830 0.323
Cl 0.862 0.448 0.166
Cl 0.665 0.087 0.679
Cl 0.395 0.383 0.980
Cl 0.429 0.000 0.864
Cl 0.932 0.996 0.849
Cl 0.352 0.450 0.177
Cl 0.310 0.875 0.696
Cl 0.360 0.142 0.240
Cl 0.036 0.335 0.338
Cl 0.235 0.478 0.663
Cl 0.379 0.061 0.053
Cl 0.412 0.688 0.899
Cl 0.951 0.294 0.798
Cl 0.888 0.060 0.051
Cl 0.454 0.306 0.791
Cl 0.629 0.592 0.305
The shared sites:
1 0.344 0.903 0.558
2 0.208 0.748 0.451
3 0.846 0.686 0.570
4 0.704 0.864 0.449
5 0.805 0.066 0.554
6 0.934 0.364 0.463
7 0.381 0.212 0.505
8 0.668 0.581 0.434
9 0.302 0.497 0.536

Each line gives the elements on the shared sites in that order, the space group before relaxing if it isn't P1, the number of arrangements that symmetry makes the same as this one, the relaxed volume in Å³/atom, and the energy in meV per atom above the lowest state of Ba12Mg7Be2As6Cl24 that the search found. 

Mg Mg Mg Mg Be Mg Be Mg Mg, ×1, 28.33, +15.9
Mg Mg Mg Mg Be Mg Mg Be Mg, ×1, 28.52, +28.4
Be Mg Mg Mg Be Mg Mg Mg Mg, ×1, 28.51, +29.0
Be Mg Mg Mg Mg Mg Be Mg Mg, ×1, 28.36, +16.3
Mg Mg Mg Mg Mg Mg Be Be Mg, ×1, 28.41, +13.0
Mg Mg Be Mg Mg Be Mg Mg Mg, ×1, 28.50, +26.0
Mg Be Mg Be Mg Mg Mg Mg Mg, ×1, 28.43, +25.9
Be Mg Mg Mg Mg Mg Mg Be Mg, ×1, 28.57, +30.2
Mg Mg Mg Be Mg Be Mg Mg Mg, ×1, 28.39, +22.8
Mg Be Mg Mg Mg Be Mg Mg Mg, ×1, 28.45, +30.2
Mg Mg Mg Mg Mg Mg Be Mg Be, ×1, 28.18, +18.5
Be Mg Mg Mg Mg Mg Mg Mg Be, ×1, 28.42, +33.6
Mg Be Be Mg Mg Mg Mg Mg Mg, ×1, 28.58, +30.9
Mg Mg Be Be Mg Mg Mg Mg Mg, ×1, 28.46, +25.1
Mg Mg Mg Mg Mg Mg Mg Be Be, ×1, 28.45, +30.7
Mg Mg Mg Mg Be Mg Mg Mg Be, ×1, 28.22, +31.9
Be Mg Be Mg Mg Mg Mg Mg Mg, ×1, 28.53, +31.0
Mg Mg Mg Mg Mg Be Be Mg Mg, ×1, 28.23, +8.0
Mg Be Mg Mg Mg Mg Mg Mg Be, ×1, 28.39, +32.4
Mg Mg Mg Be Mg Mg Mg Mg Be, ×1, 28.45, +30.5
Mg Mg Be Mg Mg Mg Mg Be Mg, ×1, 28.62, +25.9
Mg Mg Mg Mg Mg Be Mg Be Mg, ×1, 28.50, +21.8
Mg Mg Be Mg Mg Mg Be Mg Mg, ×1, 28.41, +13.0
Be Mg Mg Mg Mg Be Mg Mg Mg, ×1, 28.44, +27.7
Mg Mg Be Mg Be Mg Mg Mg Mg, ×1, 28.45, +32.2
Mg Mg Mg Mg Be Be Mg Mg Mg, ×1, 28.39, +28.6
Mg Be Mg Mg Be Mg Mg Mg Mg, ×1, 28.42, +34.7
Mg Mg Mg Be Be Mg Mg Mg Mg, ×1, 28.43, +26.2
Mg Mg Be Mg Mg Mg Mg Mg Be, ×1, 28.34, +30.7
Mg Mg Mg Be Mg Mg Mg Be Mg, ×1, 28.57, +24.7
Mg Be Mg Mg Mg Mg Mg Be Mg, ×1, 28.55, +26.2
Be Be Mg Mg Mg Mg Mg Mg Mg, ×1, 28.56, +31.6
Be Mg Mg Be Mg Mg Mg Mg Mg, ×1, 28.49, +28.8
Mg Mg Mg Be Mg Mg Be Mg Mg, ×1, 28.36, +15.1
Mg Be Mg Mg Mg Mg Be Mg Mg, ×1, 28.37, +14.6
Mg Mg Mg Mg Mg Be Mg Mg Be, ×1, 28.33, +26.9

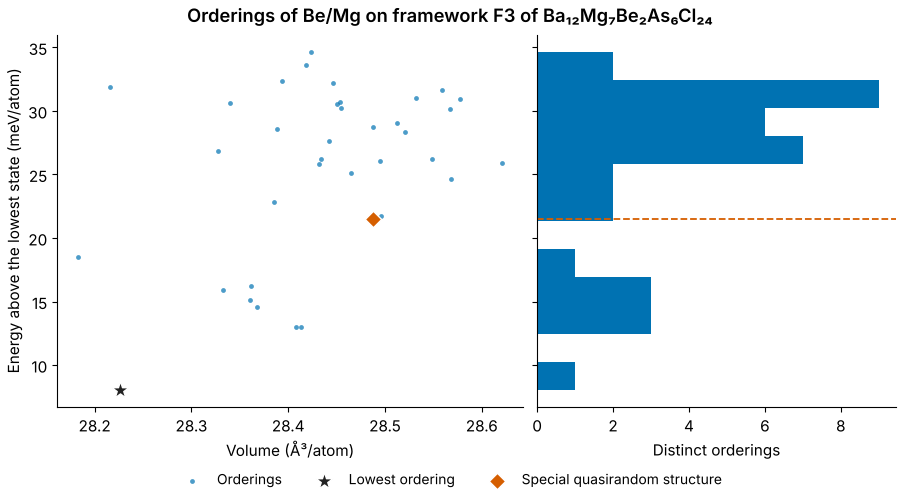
The 36 distinct orderings of Be/Mg in the 51-atom cell of framework F3 lie from +8.0 to +34.7 meV/atom once relaxed. The special quasirandom structure lies at +21.5. The mean over all arrangements is +25.5.
